# The orderings of GdHoScSnBr11 on framework F1

The nominal charges in GdHoScSnBr11 are Gd +3, Ho +3, Sc +3, Sn +2 and Br -1. This lists ways in which its elements can be arranged on one framework, each relaxed, atoms and cell together. These energies come from a learned interatomic potential, not from DFT, and are for static structures at zero pressure.

Framework F1 was taken from state S2. In its cell of 60 atoms, Sc, Sn, Gd and Ho share sites, which gives 63063000 arrangements. With the shared sites taken as alike it has space group C2/m, and 8 symmetry operations map the cell on itself. 3791 distinct ones were relaxed. A lattice cluster expansion proposed most of them, by importance sampling, but every energy is the potential's own. In 33 the atoms left the framework as they relaxed.

The mean cell, in Å and degrees: a 6.688, b 15.372, c 18.166, α 93.0, β 98.4, γ 97.2
Its other atoms, in fractional coordinates:
Br 0.082 0.305 0.719
Br 0.613 0.684 0.901
Br 0.668 0.447 0.282
Br 0.379 0.315 0.098
Br 0.592 0.364 0.632
Br 0.742 0.462 0.469
Br 0.602 0.238 0.808
Br 0.391 0.755 0.194
Br 0.876 0.376 0.004
Br 0.016 0.292 0.534
Br 0.165 0.388 0.369
Br 0.331 0.552 0.719
Br 0.371 0.435 0.902
Br 0.914 0.695 0.280
Br 0.630 0.569 0.099
Br 0.839 0.614 0.631
Br 0.991 0.713 0.467
Br 0.860 0.492 0.805
Br 0.140 0.510 0.195
Br 0.120 0.625 0.998
Br 0.263 0.540 0.534
Br 0.412 0.638 0.369
Br 0.580 0.801 0.719
Br 0.112 0.178 0.903
Br 0.165 0.938 0.282
Br 0.882 0.817 0.098
Br 0.086 0.865 0.631
Br 0.241 0.961 0.467
Br 0.107 0.739 0.803
Br 0.891 0.259 0.195
Br 0.370 0.873 0.999
Br 0.512 0.789 0.533
Br 0.665 0.885 0.370
Br 0.829 0.056 0.718
Br 0.863 0.932 0.899
Br 0.419 0.197 0.280
Br 0.133 0.067 0.101
Br 0.337 0.117 0.628
Br 0.495 0.214 0.467
Br 0.358 0.992 0.803
Br 0.642 0.010 0.200
Br 0.625 0.120 0.000
Br 0.764 0.041 0.532
Br 0.921 0.140 0.370
The shared sites:
1 0.973 0.451 0.621
2 0.785 0.301 0.380
3 0.762 0.413 0.137
4 0.233 0.588 0.863
5 0.221 0.702 0.620
6 0.032 0.551 0.382
7 0.015 0.661 0.136
8 0.985 0.337 0.865
9 0.468 0.953 0.620
10 0.283 0.801 0.381
11 0.265 0.909 0.137
12 0.732 0.088 0.862
13 0.721 0.201 0.617
14 0.535 0.050 0.378
15 0.516 0.160 0.137
16 0.480 0.838 0.862

Each line gives the elements on the shared sites in that order, the space group before relaxing if it isn't P1, the number of arrangements that symmetry makes the same as this one, the relaxed volume in Å³/atom, and the energy in meV per atom above the lowest state of GdHoScSnBr11 that the search found. These are the 100 lowest of the 3791, in no order.

Gd Gd Ho Sc Sn Sn Ho Sc Ho Gd Sc Gd Sn Sn Sc Ho, ×8, 30.39, +1.9
Sn Ho Ho Ho Gd Sn Ho Sc Sn Gd Sc Sc Gd Sn Sc Gd, ×8, 30.38, +2.0
Sn Gd Sc Sc Gd Sn Ho Gd Sn Ho Ho Sc Gd Sn Sc Ho, ×8, 30.36, +2.0
Sn Gd Sc Sc Gd Sn Sc Ho Sn Gd Ho Ho Ho Sn Gd Sc, ×8, 30.38, +2.2
Sn Sn Sc Sc Gd Gd Sc Ho Sn Sn Ho Ho Gd Gd Ho Sc, P-1, ×4, 30.39, +0.8
Sn Gd Sc Sc Ho Sn Gd Sc Sn Gd Sc Ho Gd Sn Ho Ho, ×8, 30.36, +2.2
Sn Ho Gd Sc Gd Sn Ho Sc Sn Gd Sc Ho Gd Sn Sc Ho, ×8, 30.37, +1.9
Gd Sn Gd Sc Sn Ho Ho Sc Gd Sn Sc Ho Sn Gd Sc Ho, ×8, 30.37, +1.4
Sn Gd Ho Ho Gd Sn Sc Ho Sn Ho Sc Sc Gd Sn Gd Sc, ×8, 30.38, +2.1
Gd Gd Ho Ho Sn Sn Ho Sc Gd Gd Ho Sc Sn Sn Sc Sc, ×8, 30.39, +2.1
Sn Gd Sc Sc Gd Sn Sc Ho Sn Gd Ho Ho Gd Sn Sc Ho, ×8, 30.37, +1.8
Gd Sn Gd Sc Sn Gd Ho Sc Ho Sn Sc Ho Sn Gd Sc Ho, ×8, 30.37, +1.4
Sn Gd Sc Sc Gd Sn Ho Ho Sn Gd Sc Sc Gd Sn Ho Ho, P-1, ×2, 30.31, +0.4
Gd Sn Sc Sc Sn Gd Sc Ho Gd Sn Gd Ho Sn Ho Ho Sc, ×8, 30.38, +2.0
Gd Sn Sc Ho Sn Gd Sc Ho Gd Gd Ho Sc Sn Sn Ho Sc, ×8, 30.35, +2.1
Gd Sn Gd Ho Sn Ho Sc Ho Gd Sn Ho Sc Sn Gd Sc Sc, ×8, 30.37, +2.3
Sn Sn Sc Ho Gd Gd Ho Ho Sn Sn Ho Sc Gd Gd Sc Sc, P-1, ×4, 30.38, +1.3
Sn Sn Gd Ho Gd Ho Ho Sc Sn Sn Sc Sc Gd Gd Sc Ho, ×8, 30.41, +2.3
Gd Sn Gd Ho Sn Ho Sc Sc Gd Sn Sc Sc Sn Gd Ho Ho, ×8, 30.38, +1.7
Sn Ho Sc Sc Gd Sn Gd Sc Sn Gd Sc Ho Gd Sn Ho Ho, ×8, 30.37, +2.3
Gd Sn Gd Ho Sn Ho Ho Sc Gd Sn Sc Ho Sn Gd Sc Sc, ×8, 30.35, +2.2
Gd Sn Ho Sc Sn Gd Sc Sc Ho Sn Sc Ho Sn Gd Ho Gd, ×8, 30.38, +2.2
Ho Sn Gd Ho Sn Gd Sc Sc Gd Sn Ho Ho Sn Gd Sc Sc, ×8, 30.32, +1.7
Gd Sn Sc Ho Sn Gd Sc Ho Gd Sn Sc Sc Sn Gd Ho Ho, ×8, 30.38, +1.5
Sn Gd Sc Sc Ho Sn Ho Gd Sn Gd Ho Sc Gd Sn Sc Ho, ×8, 30.36, +2.2
Sn Gd Sc Sc Ho Sn Ho Ho Sn Gd Gd Ho Gd Sn Sc Sc, ×8, 30.38, +1.6
Gd Gd Ho Ho Sn Sn Ho Sc Gd Sn Sc Sc Sn Gd Sc Ho, ×8, 30.36, +2.1
Sn Ho Sc Ho Gd Sn Ho Sc Sn Gd Sc Sc Gd Sn Gd Ho, ×8, 30.36, +2.0
Gd Gd Ho Sc Sn Sn Ho Ho Gd Gd Sc Sc Sn Sn Ho Sc, ×8, 30.39, +2.1
Gd Gd Sc Ho Sn Sn Ho Ho Gd Ho Gd Sc Sn Sn Sc Sc, ×8, 30.40, +2.3
Gd Gd Ho Sc Sn Sn Sc Ho Gd Gd Ho Ho Sn Sn Sc Sc, ×8, 30.37, +1.3
Sn Sn Sc Sc Gd Gd Gd Ho Sn Sn Ho Ho Gd Ho Sc Sc, ×8, 30.39, +2.0
Gd Gd Sc Sc Ho Gd Sn Sn Sn Sn Sc Ho Gd Ho Sc Ho, ×8, 30.06, +1.8
Gd Sn Ho Sc Sn Gd Ho Sc Gd Sn Sc Ho Sn Gd Sc Ho, P-1, ×4, 30.36, 0.0
Gd Gd Ho Sc Sn Sn Ho Sc Ho Gd Sc Ho Sn Sn Sc Gd, ×8, 30.39, +1.9
Gd Gd Ho Sc Sn Sn Sc Ho Gd Gd Sc Sc Sn Sn Ho Ho, ×8, 30.35, +1.2
Sn Gd Ho Sc Gd Sn Sc Ho Sn Gd Sc Ho Gd Sn Ho Sc, P-1, ×4, 30.37, +1.1
Sn Gd Sc Ho Gd Sn Ho Ho Sn Gd Sc Ho Gd Sn Sc Sc, ×8, 30.38, +1.9
Gd Gd Sc Ho Sn Sn Ho Ho Gd Gd Ho Sc Sn Sn Sc Sc, P-1, ×4, 30.38, +0.9
Gd Sn Ho Sc Sn Gd Ho Sc Gd Sn Ho Ho Sn Gd Sc Sc, ×8, 30.35, +1.1
Sn Gd Sc Ho Gd Gd Sc Sc Sn Sn Ho Sc Gd Sn Ho Ho, ×8, 30.36, +2.2
Sn Gd Sc Sc Gd Sn Ho Ho Sn Sn Ho Ho Gd Gd Sc Sc, ×8, 30.36, +1.9
Sn Gd Ho Sc Gd Sn Sc Sc Sn Gd Ho Ho Gd Sn Sc Ho, ×8, 30.36, +1.3
Gd Sn Sc Sc Sn Gd Ho Ho Gd Sn Sc Sc Sn Gd Ho Ho, P-1, ×2, 30.34, +1.2
Gd Sn Sc Sc Sn Gd Sc Ho Gd Sn Ho Ho Sn Gd Sc Ho, ×8, 30.38, +1.9
Gd Gd Sc Sc Sn Sn Sc Ho Gd Gd Ho Ho Sn Sn Ho Sc, P-1, ×4, 30.40, +1.1
Gd Sn Ho Sc Sn Gd Gd Sc Ho Sn Sc Ho Sn Gd Sc Ho, ×8, 30.37, +1.4
Sn Gd Ho Ho Gd Sn Ho Ho Sn Gd Sc Sc Gd Sn Sc Sc, P-1, ×4, 30.38, +1.3
Gd Sn Ho Ho Sn Gd Ho Sc Gd Sn Sc Ho Sn Gd Sc Sc, ×8, 30.34, +0.8
Sn Gd Ho Gd Gd Sn Sc Sc Sn Gd Sc Sc Ho Sn Ho Ho, ×8, 30.38, +1.6
Gd Sn Ho Gd Sn Ho Sc Sc Gd Sn Sc Sc Sn Gd Ho Ho, ×8, 30.37, +1.8
Gd Sn Ho Gd Sn Ho Ho Sc Gd Sn Sc Ho Sn Gd Sc Sc, ×8, 30.36, +2.3
Sn Gd Sc Ho Ho Sn Sc Sc Sn Gd Ho Sc Gd Sn Gd Ho, ×8, 30.39, +2.2
Sn Sn Ho Sc Sn Gd Ho Sc Gd Sn Sc Ho Gd Gd Sc Ho, ×8, 30.33, +2.3
Gd Sn Ho Ho Sn Gd Sc Sc Gd Sn Sc Sc Sn Gd Ho Ho, P-1, ×4, 30.36, +0.3
Ho Sn Ho Gd Sn Gd Sc Sc Gd Sn Ho Ho Sn Gd Sc Sc, ×8, 30.33, +1.6
Ho Sn Gd Sc Sn Gd Ho Sc Gd Sn Sc Ho Sn Gd Sc Ho, ×8, 30.37, +1.5
Ho Gd Ho Ho Sn Sn Sc Sc Gd Gd Sc Sc Sn Sn Gd Ho, ×8, 30.39, +2.0
Sn Gd Ho Sc Gd Sn Ho Sc Sn Gd Sc Ho Gd Sn Ho Sc, ×8, 30.38, +1.9
Gd Sn Ho Sc Sn Gd Sc Ho Gd Sn Ho Ho Sn Gd Sc Sc, ×8, 30.34, +0.9
Sn Gd Sc Gd Gd Sn Sc Sc Sn Ho Ho Sc Gd Sn Ho Ho, ×8, 30.39, +2.3
Gd Gd Sc Ho Sn Sn Sc Ho Gd Gd Sc Sc Sn Sn Ho Ho, ×8, 30.38, +1.7
Sn Gd Sc Ho Gd Sn Ho Ho Sn Gd Ho Sc Gd Sn Sc Sc, ×8, 30.36, +0.8
Sn Ho Ho Sc Gd Sn Ho Sc Sn Gd Sc Sc Gd Sn Ho Gd, ×8, 30.37, +2.0
Gd Gd Sc Sc Sn Sn Ho Sc Sn Gd Ho Ho Gd Sn Sc Ho, ×8, 30.36, +1.9
Gd Sn Sc Gd Sn Ho Sc Sc Gd Sn Ho Sc Sn Gd Ho Ho, ×8, 30.38, +2.3
Gd Gd Sc Ho Sn Sn Sc Ho Ho Gd Gd Sc Sn Sn Ho Sc, ×8, 30.39, +2.0
Sn Sn Sc Gd Gd Gd Sc Sc Sn Sn Ho Sc Gd Ho Ho Ho, ×8, 30.39, +2.2
Gd Gd Ho Sc Gd Sn Ho Sc Gd Ho Sc Sc Sn Sn Ho Sn, ×8, 30.23, +2.2
Gd Gd Gd Sc Sn Sn Ho Sc Ho Gd Sc Ho Sn Sn Sc Ho, ×8, 30.39, +1.9
Gd Gd Ho Ho Sn Sn Sc Sc Gd Gd Sc Ho Sn Sn Sc Ho, ×8, 30.38, +1.6
Sn Gd Sc Sc Gd Sn Ho Sc Sn Gd Ho Sc Gd Sn Ho Ho, ×8, 30.36, +1.6
Gd Sn Ho Ho Sn Gd Sc Sc Ho Sn Sc Sc Sn Gd Gd Ho, ×8, 30.37, +1.9
Sn Sn Ho Ho Gd Gd Sc Sc Sn Sn Sc Sc Gd Ho Gd Ho, ×8, 30.39, +2.0
Sn Gd Sc Sc Gd Sn Sc Ho Sn Gd Ho Ho Gd Sn Ho Sc, ×8, 30.37, +0.6
Gd Sn Ho Ho Sn Ho Sc Sc Gd Sn Sc Sc Sn Gd Gd Ho, ×8, 30.38, +1.9
Gd Sn Ho Gd Sn Gd Sc Sc Gd Sn Sc Sc Sn Ho Ho Ho, ×8, 30.37, +1.8
Ho Gd Ho Gd Sn Sn Sc Sc Gd Gd Sc Sc Sn Sn Ho Ho, ×8, 30.39, +2.0
Sn Sn Ho Ho Gd Gd Sc Sc Sn Sn Ho Ho Gd Gd Sc Sc, ×4, 30.35, +1.1
Ho Sn Ho Sc Sn Gd Ho Sc Gd Sn Ho Gd Sn Gd Sc Sc, ×8, 30.37, +2.2
Gd Sn Ho Ho Sn Ho Sc Sc Gd Sn Sc Sc Sn Gd Ho Gd, ×8, 30.37, +1.9
Sn Gd Sc Sc Gd Sn Sc Ho Sn Ho Gd Ho Gd Sn Ho Sc, ×8, 30.39, +2.1
Gd Sn Sc Sc Sn Gd Sc Ho Gd Sn Sc Ho Sn Gd Ho Ho, ×8, 30.38, +2.0
Sn Gd Ho Gd Gd Sn Sc Ho Sn Gd Sc Sc Ho Sn Ho Sc, ×8, 30.40, +2.1
Sn Gd Sc Sc Gd Sn Ho Ho Sn Gd Sc Sc Ho Sn Ho Gd, ×8, 30.33, +1.7
Gd Gd Ho Ho Sn Sn Ho Sc Gd Gd Sc Ho Sn Sn Sc Sc, ×8, 30.39, +1.6
Sn Ho Sc Sc Gd Sn Ho Ho Sn Gd Sc Sc Gd Sn Ho Gd, ×8, 30.33, +1.8
Ho Sn Ho Sc Sn Gd Ho Sc Gd Sn Sc Gd Sn Gd Sc Ho, ×8, 30.37, +1.5
Gd Gd Ho Ho Sn Sn Sc Ho Gd Gd Sc Sc Sn Sn Sc Ho, ×8, 30.37, +2.1
Gd Sn Ho Ho Sn Sn Sc Sc Gd Gd Sc Sc Sn Gd Ho Ho, ×8, 30.35, +2.1
Ho Sn Ho Sc Sn Gd Sc Ho Gd Sn Gd Ho Sn Gd Sc Sc, ×8, 30.36, +2.2
Sn Gd Sc Ho Gd Sn Ho Sc Sn Gd Ho Ho Gd Sn Sc Sc, ×8, 30.36, +1.2
Sn Ho Sc Ho Gd Sn Sc Ho Sn Gd Sc Sc Gd Sn Gd Ho, ×8, 30.38, +2.0
Gd Gd Ho Sc Sn Sn Ho Sc Gd Gd Sc Ho Sn Sn Sc Ho, ×8, 30.38, +0.5
Gd Gd Sc Ho Sn Sn Ho Sc Gd Gd Ho Sc Sn Sn Sc Ho, ×8, 30.39, +1.5
Gd Sn Ho Sc Sn Gd Ho Sc Ho Sn Sc Ho Sn Gd Sc Gd, ×8, 30.38, +1.5
Gd Gd Ho Sc Sn Sn Sc Sc Gd Gd Ho Sc Sn Sn Ho Ho, ×8, 30.38, +2.1
Sn Sn Ho Sc Gd Gd Ho Ho Sn Sn Sc Sc Gd Gd Sc Ho, ×8, 30.39, +1.5
Sn Gd Sc Sc Ho Sn Sc Ho Sn Gd Gd Ho Gd Sn Ho Sc, ×8, 30.39, +2.3
Sn Sn Sc Ho Gd Gd Sc Gd Sn Sn Ho Sc Gd Ho Ho Sc, ×8, 30.39, +2.0

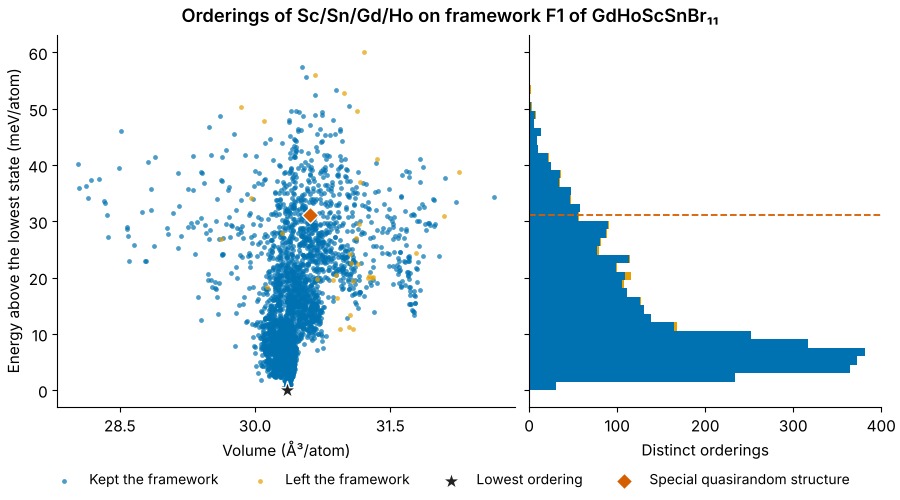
A sample of 3,791 orderings of Sc/Sn/Gd/Ho in the 60-atom cell of framework F1, weighted towards low energies, lies from 0.0 to +60.2 meV/atom once relaxed. The special quasirandom structure lies at +31.2. In 33 the atoms left the framework.
